# Native point defects: CoRe6Au, polymorph F1

CoRe6Au is treated as an alloy, with no charges.

## The set-up

The host is state F1-1, which belongs to polymorph F1. Its space group is Pmmn, with 16 atoms in its smallest cell. Only one of the polymorph's orderings was used, and it stands for orderings with 29% of the weight at 300 K.

Each defect is put in a supercell of 64 atoms, whose edges are 10.31, 10.31 and 10.46 Å and whose angles are 69.2°, 69.2° and 64.0°. A defect lies 10.31 Å from its nearest image. The supercell's vectors are the rows (−2, −1, 0), (−2, 1, 0) and (−1, 0, −1) in the small cell's. The cell is held at the perfect crystal's size and shape, as suits a dilute defect, and all the atoms move, with no symmetry imposed.

The energies are from VASP in r²SCAN+rVV10, with plane waves to 330 eV and lighter PAW datasets than the crystal's own relaxation had, as is usual for supercells. The supercell's k-mesh is 3×3×3, with a Gaussian smearing of 0.1 eV. The atoms are relaxed on it. A mesh with one more point along each axis then gives the energies that are used, and the difference measures their error. VASP's output for the small cell, with these settings, ended as follows.

```
       N       E                     dE             d eps       ncg     rms          rms(c)
...
DAV:   5    -0.753835118954E+03   -0.11287E+00   -0.96154E-01 17352   0.727E+00    0.224E+00
DAV:   6    -0.753859430434E+03   -0.24311E-01   -0.16129E-01 19056   0.329E+00    0.157E+00
DAV:   7    -0.753851708250E+03    0.77222E-02   -0.87880E-02 18456   0.381E+00    0.522E-01
DAV:   8    -0.753852526049E+03   -0.81780E-03   -0.16182E-02 18048   0.116E+00    0.186E-01
DAV:   9    -0.753852729851E+03   -0.20380E-03   -0.26960E-03 18128   0.350E-01    0.140E-01
DAV:  10    -0.753852762793E+03   -0.32942E-04   -0.55417E-04 16328   0.170E-01    0.136E-01
DAV:  11    -0.753852805476E+03   -0.42683E-04   -0.16714E-04 11784   0.121E-01    0.485E-02
DAV:  12    -0.753852802941E+03    0.25355E-05   -0.42881E-05  9520   0.104E-01
   1 F= -.75385280E+03 E0= -.75383924E+03  d E =-.271163E-01

  free  energy   TOTEN  =      -753.85280294 eV
  energy  without entropy=     -753.82568664  energy(sigma->0) =     -753.83924479
```

The perfect supercell's runs took 172 min of wall time on 16 CPU cores. VASP's last iterations for it, and its energy in eV, were these.

```
       N       E                     dE             d eps       ncg     rms          rms(c)
...
DAV:   3    -0.301540167447E+04    0.13424E+00   -0.62510E-01 15320   0.464E+00    0.380E-01
DAV:   4    -0.301540790706E+04   -0.62326E-02   -0.61435E-02 13920   0.852E-01    0.269E-01
DAV:   5    -0.301540907478E+04   -0.11677E-02   -0.12063E-02 13288   0.428E-01    0.331E-01
DAV:   6    -0.301540896013E+04    0.11465E-03   -0.80591E-03 12808   0.464E-01    0.253E-01
DAV:   7    -0.301540853913E+04    0.42100E-03   -0.15933E-03  9016   0.294E-01    0.138E-01
DAV:   8    -0.301540863888E+04   -0.99746E-04   -0.74689E-04  7576   0.195E-01
   1 F= -.30154086E+04 E0= -.30153554E+04  d E =-.106381E+00

  free  energy   TOTEN  =     -3015.40863888 eV
  energy  without entropy=    -3015.30225778  energy(sigma->0) =    -3015.35544833
```

With the second sampling of k, which measures the error of the first, it gave this.

```
   1 F= -.30154617E+04 E0= -.30154102E+04  d E =-.103124E+00
```

With these settings the largest force in the small cell was 0.183 eV/Å, so its atoms were relaxed again, which left 0.156 eV/Å on a 8×6×4 mesh. All the work on the small cell took 10 min of wall time on 16 CPU cores. The perfect supercell's energy is −3015.3555 eV, or −47.1149 eV per atom, against −753.8392/16 = −47.1150 from the small cell on that mesh. On the denser mesh the supercell's is −3015.4102 eV, which is the one that the defects are compared with. The runs have no spin.

A defect's formation energy is

E_f = E_defect − E_perfect − Σ n_i μ_i,

where n_i atoms of element i are added from a reservoir at the chemical potential μ_i. With no gap to speak of in these runs, the electrons screen any charge, so only neutral cells are needed.

## The chemical potentials

The potentials must add up to the crystal's energy, and mustn't be so high that another phase would grow instead. From the competing phases that the structure search had relaxed in its learned potential, those that bound this region were picked, with the pure elements, and calculated with the supercells' settings. Each takes the form that that potential puts lowest at 0 K, or a nearly equal one, so molecular elements are solids or lone molecules with no thermal energy. A phase whose cell had already been relaxed in DFT, for the crystal's stability, keeps that cell, and only its atoms move.

VASP's last line for each phase is this, with the cell that it's for.

```
Co2             1 F= -.26035233E+02 E0= -.26031341E+02  d E =-.778465E-02  mag=     3.3784
Au1             1 F= -.50386404E+02 E0= -.50385856E+02  d E =-.109578E-02
Re2             1 F= -.10467872E+03 E0= -.10467538E+03  d E =-.667275E-02
Co2Re6          1 F= -.34018282E+03 E0= -.34016790E+03  d E =-.298457E-01  mag=     1.2390
```

A phase's energy is its E0 over its atoms, and its formation energy is that less the pure elements' in the same proportions. For the crystal that is −47.1150 − (0.1250 × (−13.0157) + 0.7500 × (−52.3377) + 0.1250 × (−50.3859)) = 0.064 eV per atom.

| Phase | Space group | Energy (eV/atom) | Formation energy (eV/atom) | In the learned potential | Source | Wall time |
|---|---|---|---|---|---|---|
| Co | P6_3/mmc | −13.0157 | 0.000 | 0.000 | DFT | 4 min on 16 CPU cores, with the cell's relaxation |
| Au | Fm-3m | −50.3859 | 0.000 | 0.000 | DFT | 22 s on 16 CPU cores, with the cell held |
| Re | P6_3/mmc | −52.3377 | 0.000 | 0.000 | DFT | 2 min on 16 CPU cores, with the cell held |
| CoRe₃ | P6_3/mmc | −42.5210 | −0.014 | −0.037 | DFT | 2 min on 16 CPU cores, with the cell held |
| CoRe₆Au | Pmmn | −47.1150 | 0.064 |  | DFT |  |

With these settings the crystal lies 70 meV per atom above a mixture of Au, Re and CoRe₃, so no chemical potentials make it stable. A choice has to be made, and the one made here is to raise every other phase by those 70 meV per atom. The crystal then just touches that mixture, and the potentials can move only as far as the mixture's own can. This describes a metastable crystal that is kept from splitting, and a potential can exceed its pure element's by that much.

Writing Δμ for a potential less the pure element's, the crystal requires 0.1250 Δμ(Co) + 0.7500 Δμ(Re) + 0.1250 Δμ(Au) = 0.064 eV. The region's corners are these, in eV.

| Δμ(Co) | Δμ(Re) | Δμ(Au) | Phases that it touches |
|---|---|---|---|
| 0.02 | 0.07 | 0.07 | Au, Re, CoRe₃ |

So the neighbouring phases leave the potentials no room, and there is only one condition, fixed by those rival phases.

## Choosing each defect's site

The small cell has 6 distinct sites. Its vectors are (4.371, 0.000, 0.000), (0.000, 5.461, 0.000) and (0.000, 0.000, 9.505) Å.

| Site | Fractional coordinates | In the small cell | Nearest atom (Å) |
|---|---|---|---|
| Co1 | 0.000 0.000 0.082 | 2 |  |
| Re1 | 0.000 0.000 0.596 | 2 |  |
| Re2 | 0.500 0.755 0.679 | 4 |  |
| Re3 | 0.000 0.500 0.082 | 2 |  |
| Re4 | 0.500 0.255 0.160 | 4 |  |
| Au1 | 0.000 0.500 0.581 | 2 |  |

No interstitial was tried. Every vacancy and antisite was first relaxed, shaken and neutral, in the potential PET-MAD, with the far atoms held, and the lowest site of each kind went on to DFT. The table gives the energy that it returned for each, in eV, with a star where the relaxation hadn't ended. The perfect supercell's was −685.994.

| Defect | Sites | Chosen |
|---|---|---|
| Co vacancy | Co1 −674.588 | Co1 |
| Co-on-Re antisite | Re1 −681.048; Re2 −680.868; Re3 −680.520; Re4 −680.651 | Re1 |
| Co-on-Au antisite | Au1 −691.385 | Au1 |
| Re vacancy | Re1 −671.716; Re2 −671.240; Re3 −670.112; Re4 −670.529 | Re1 |
| Re-on-Co antisite | Co1 −690.006 | Co1 |
| Re-on-Au antisite | Au1 −695.659 | Au1 |
| Au vacancy | Au1 −680.109 | Au1 |
| Au-on-Co antisite | Co1 −680.173 | Co1 |
| Au-on-Re antisite | Re1 −675.719; Re2 −675.602; Re3 −675.103; Re4 −675.361 | Re1 |

Together these 18 relaxations took 19 s of wall time on 60 CPU cores.

## The defects, one by one

Each energy's error bar adds these in quadrature, in this order: its change with the second sampling of k, and the energy that the optimiser still expected to gain, or that of the last three steps where a large force was left. The sum goes up to the next 0.01 eV, unless it's within 0.003 eV of the one below, and is never under 0.01 eV. In VASP's lines F is the free energy and E0 the energy without smearing, which is the one used, and the count of steps starts again whenever the program did.

### The Co vacancy, on site Co1

#### Charge 0

VASP printed this energy after each step of the relaxation, in eV, and then these last iterations.

```
   1 F= -.29989724E+04 E0= -.29989077E+04  d E =-.129487E+00
   1 F= -.29991435E+04 E0= -.29990791E+04  d E =-.299914E+04
   2 F= -.29991571E+04 E0= -.29990934E+04  d E =-.299916E+04
   3 F= -.29991582E+04 E0= -.29990948E+04  d E =-.299916E+04
   4 F= -.29991580E+04 E0= -.29990946E+04  d E =-.299916E+04
   1 F= -.29991582E+04 E0= -.29990948E+04  d E =-.126794E+00

       N       E                     dE             d eps       ncg     rms          rms(c)
...
DAV:   2    -0.299934901250E+04   -0.17405E+00   -0.12452E+00 15264   0.672E+00    0.510E+00
DAV:   3    -0.299915637848E+04    0.19263E+00   -0.10606E+00 15136   0.563E+00    0.722E-01
DAV:   4    -0.299916029141E+04   -0.39129E-02   -0.10548E-01 14904   0.158E+00    0.619E-01
DAV:   5    -0.299915841453E+04    0.18769E-02   -0.25530E-02 14552   0.854E-01    0.264E-01
DAV:   6    -0.299915834816E+04    0.66367E-04   -0.36851E-03  8744   0.329E-01    0.226E-01
DAV:   7    -0.299915824431E+04    0.10385E-03   -0.88925E-04  6896   0.216E-01
   1 F= -.29991582E+04 E0= -.29990948E+04  d E =-.126794E+00

  free  energy   TOTEN  =     -2999.15824431 eV
  energy  without entropy=    -2999.03145043  energy(sigma->0) =    -2999.09484737
```

It started from PET-MAD's structure, slightly shaken. In 6 steps F fell by 0.19 eV, E0 ended at −2999.0948 eV, and the largest force ended at 0.023 eV/Å. The relaxation and the second sampling of k took 147 min of wall time on 16 CPU cores.

Its atoms are Co 1 to 7, Re 8 to 55 and Au 56 to 63. These are the relaxed atoms nearest to the defect, and any others that moved far.

| Atom | From the defect (Å) | Offset x, y, z (Å) | Moved (Å) |
|---|---|---|---|
| Re24 | 2.64 | 0.00 −1.38 2.25 | 0.02 |
| Re41 | 2.64 | 0.00 −1.33 −2.28 | 0.03 |
| Re47 | 2.64 | 0.00 1.39 2.25 | 0.02 |
| Re18 | 2.64 | 0.00 1.33 −2.28 | 0.03 |
| Re28 | 2.69 | 2.19 −1.38 0.72 | 0.02 |
| Re16 | 2.69 | −2.19 −1.38 0.72 | 0.02 |
| Re55 | 2.69 | −2.20 0.00 −1.55 | 0.02 |
| Re39 | 2.69 | −2.19 1.38 0.72 | 0.02 |
| Re51 | 2.69 | 2.19 1.38 0.72 | 0.02 |
| Re19 | 2.69 | 2.20 0.00 −1.55 | 0.03 |
| Re26 | 2.74 | 0.00 −2.74 0.00 | 0.01 |
| Re50 | 2.74 | 0.00 2.74 0.00 | 0.01 |
| Co6 | 3.83 | 2.19 −2.73 −1.57 | 0.00 |
| Co4 | 3.83 | −2.19 −2.73 −1.57 | 0.00 |

E_defect − E_perfect = −2999.0948 − (−3015.3555) = 16.261 eV.

With the second sampling of k the same atoms gave this.

```
   1 F= -.29992076E+04 E0= -.29991468E+04  d E =-.121633E+00
```

There the difference is −2999.1468 − (−3015.4102) = 16.263 eV, which is the one used, as that mesh is denser. The error bar is √(0.003² + 0.000²), which is rounded to 0.01 eV.

Against the pure elements, E_f = 16.263 + (−13.016) = 3.25 ± 0.01 eV. It becomes 3.25 + (0.02) = 3.26 eV when fixed by the rival phases.

### The Co-on-Re antisite, on site Re1

#### Charge 0

VASP printed this energy after each step of the relaxation, in eV, and then these last iterations.

```
   1 F= -.29751018E+04 E0= -.29750263E+04  d E =-.150998E+00
   1 F= -.29752125E+04 E0= -.29751378E+04  d E =-.297521E+04
   2 F= -.29752208E+04 E0= -.29751464E+04  d E =-.297522E+04
   3 F= -.29752218E+04 E0= -.29751475E+04  d E =-.297522E+04
   4 F= -.29752209E+04 E0= -.29751466E+04  d E =-.297522E+04
   5 F= -.29752217E+04 E0= -.29751474E+04  d E =-.297522E+04
   1 F= -.29752211E+04 E0= -.29751467E+04  d E =-.148673E+00
   1 F= -.29752219E+04 E0= -.29751477E+04  d E =-.148456E+00

       N       E                     dE             d eps       ncg     rms          rms(c)
...
DAV:   5    -0.297522123792E+04    0.13593E-01   -0.79073E-02 15464   0.170E+00    0.434E-01
DAV:   6    -0.297522290974E+04   -0.16718E-02   -0.19779E-02 14632   0.748E-01    0.475E-01
DAV:   7    -0.297522198162E+04    0.92812E-03   -0.13673E-02 14080   0.678E-01    0.254E-01
DAV:   8    -0.297522260956E+04   -0.62794E-03   -0.68646E-03 11816   0.482E-01    0.353E-01
DAV:   9    -0.297522187287E+04    0.73669E-03   -0.39225E-03  9848   0.409E-01    0.118E-01
DAV:  10    -0.297522191234E+04   -0.39465E-04   -0.29472E-04  4872   0.202E-01
   1 F= -.29752219E+04 E0= -.29751477E+04  d E =-.148456E+00

  free  energy   TOTEN  =     -2975.22191234 eV
  energy  without entropy=    -2975.07345606  energy(sigma->0) =    -2975.14768420
```

It started from PET-MAD's structure, slightly shaken. In 8 steps F fell by 0.12 eV, E0 ended at −2975.1477 eV, and the largest force ended at 0.026 eV/Å. The relaxation and the second sampling of k took 157 min of wall time on 16 CPU cores.

Its atoms are Co 1 to 9, Re 10 to 56 and Au 57 to 64. These are the relaxed atoms nearest to the defect, and any others that moved far.

| Atom | From the defect (Å) | Offset x, y, z (Å) | Moved (Å) |
|---|---|---|---|
| Co9 (the defect's) | 0.00 | 0.00 0.00 0.00 | 0.01 |
| Re11 | 2.66 | −2.17 −1.32 0.80 | 0.02 |
| Re36 | 2.66 | −2.17 1.32 0.80 | 0.02 |
| Re23 | 2.67 | 2.18 −1.32 0.80 | 0.02 |
| Re47 | 2.67 | 2.18 1.32 0.80 | 0.02 |
| Re31 | 2.67 | 0.00 −1.33 2.32 | 0.01 |
| Re55 | 2.67 | 0.00 1.33 2.32 | 0.01 |
| Au63 | 2.70 | 0.00 2.69 −0.13 | 0.04 |
| Au59 | 2.70 | 0.00 −2.69 −0.13 | 0.04 |
| Au62 | 2.70 | −2.14 0.00 −1.64 | 0.06 |
| Au64 | 2.70 | 2.14 0.00 −1.65 | 0.06 |
| Re26 | 2.97 | 0.00 −1.40 −2.62 | 0.02 |
| Re48 | 2.97 | 0.00 1.40 −2.62 | 0.02 |
| Re45 | 3.78 | −2.19 0.00 3.08 | 0.01 |

E_defect − E_perfect = −2975.1477 − (−3015.3555) = 40.208 eV.

With the second sampling of k the same atoms gave this.

```
   1 F= -.29752581E+04 E0= -.29751879E+04  d E =-.140257E+00
```

There the difference is −2975.1879 − (−3015.4102) = 40.222 eV, which is the one used, as that mesh is denser. The error bar is √(0.014² + 0.000²), which is rounded to 0.02 eV.

Against the pure elements, E_f = 40.222 − (−13.016) + (−52.338) = 0.90 ± 0.02 eV. It becomes 0.90 − (0.02) + (0.07) = 0.96 eV when fixed by the rival phases.

### The Co-on-Au antisite, on site Au1

#### Charge 0

VASP printed this energy after each step of the relaxation, in eV, and then these last iterations.

```
   1 F= -.29783871E+04 E0= -.29783320E+04  d E =-.110190E+00
   1 F= -.29785591E+04 E0= -.29785059E+04  d E =-.297856E+04
   2 F= -.29785736E+04 E0= -.29785208E+04  d E =-.297857E+04
   3 F= -.29785750E+04 E0= -.29785222E+04  d E =-.297857E+04
   4 F= -.29785654E+04 E0= -.29785128E+04  d E =-.297857E+04
   5 F= -.29785745E+04 E0= -.29785218E+04  d E =-.297857E+04
   6 F= -.29785749E+04 E0= -.29785222E+04  d E =-.297857E+04
   7 F= -.29785723E+04 E0= -.29785196E+04  d E =-.297857E+04
   8 F= -.29785735E+04 E0= -.29785209E+04  d E =-.297857E+04
   9 F= -.29785661E+04 E0= -.29785133E+04  d E =-.297857E+04
  10 F= -.29785734E+04 E0= -.29785208E+04  d E =-.297857E+04
  11 F= -.29785739E+04 E0= -.29785212E+04  d E =-.297857E+04
  12 F= -.29785748E+04 E0= -.29785221E+04  d E =-.297857E+04
   1 F= -.29785742E+04 E0= -.29785215E+04  d E =-.105497E+00

       N       E                     dE             d eps       ncg     rms          rms(c)
...
DAV:   4    -0.297857424501E+04    0.33688E-03   -0.15787E-02 14648   0.857E-01    0.282E-01
DAV:   5    -0.297857449937E+04   -0.25436E-03   -0.71652E-03 12728   0.534E-01    0.295E-01
DAV:   6    -0.297857416280E+04    0.33656E-03   -0.28280E-03  9352   0.365E-01    0.143E-01
DAV:   7    -0.297857444887E+04   -0.28606E-03   -0.22037E-03  9640   0.292E-01    0.223E-01
DAV:   8    -0.297857423374E+04    0.21512E-03   -0.19175E-03  8944   0.305E-01    0.959E-02
DAV:   9    -0.297857422060E+04    0.13140E-04   -0.17512E-04  4256   0.173E-01
   1 F= -.29785742E+04 E0= -.29785215E+04  d E =-.105497E+00

  free  energy   TOTEN  =     -2978.57422060 eV
  energy  without entropy=    -2978.46872354  energy(sigma->0) =    -2978.52147207
```

It started from PET-MAD's structure, slightly shaken. In 14 steps F fell by 0.19 eV, E0 ended at −2978.5215 eV, and the largest force ended at 0.064 eV/Å. The relaxation and the second sampling of k took 207 min of wall time on 16 CPU cores.

Its atoms are Co 1 to 9, Re 10 to 57 and Au 58 to 64. These are the relaxed atoms nearest to the defect, and any others that moved far.

| Atom | From the defect (Å) | Offset x, y, z (Å) | Moved (Å) |
|---|---|---|---|
| Co9 (the defect's) | 0.00 | 0.00 0.00 0.00 | 0.01 |
| Re22 | 2.68 | 0.00 2.67 0.11 | 0.06 |
| Re46 | 2.68 | 0.00 −2.68 0.11 | 0.06 |
| Re47 | 2.69 | 2.14 1.36 0.88 | 0.06 |
| Re36 | 2.69 | −2.14 −1.36 0.88 | 0.06 |
| Re48 | 2.69 | 2.14 −1.36 0.89 | 0.06 |
| Re35 | 2.69 | −2.14 1.36 0.88 | 0.06 |
| Re39 | 2.70 | −2.14 0.00 −1.65 | 0.07 |
| Re51 | 2.70 | 2.14 0.00 −1.65 | 0.07 |
| Re50 | 2.76 | 0.00 1.32 −2.43 | 0.06 |
| Re49 | 2.76 | 0.00 −1.32 −2.43 | 0.06 |
| Re56 | 2.77 | 0.00 −1.37 2.41 | 0.04 |
| Re55 | 2.77 | 0.00 1.37 2.41 | 0.04 |
| Au59 | 3.84 | −2.19 2.73 −1.56 | 0.01 |

E_defect − E_perfect = −2978.5215 − (−3015.3555) = 36.834 eV.

With the second sampling of k the same atoms gave this.

```
   1 F= -.29786629E+04 E0= -.29786159E+04  d E =-.940274E-01
```

There the difference is −2978.6159 − (−3015.4102) = 36.794 eV, which is the one used, as that mesh is denser. The error bar is √(0.040² + 0.001²), which is rounded to 0.04 eV.

Against the pure elements, E_f = 36.794 − (−13.016) + (−50.386) = −0.58 ± 0.04 eV. It becomes −0.58 − (0.02) + (0.07) = −0.52 eV when fixed by the rival phases.

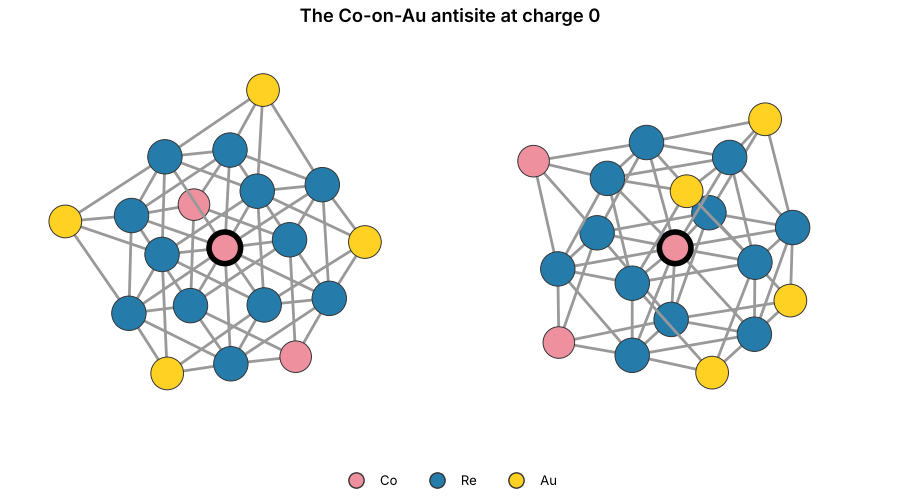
The relaxed atoms within 3.9 Å of the Co-on-Au antisite at charge 0, in two views. The defect's own atom has a thick black ring. No atom here has moved over 0.1 Å.

### The Re vacancy, on site Re1

#### Charge 0

VASP printed this energy after each step of the relaxation, in eV, and then these last iterations.

```
   1 F= -.29604416E+04 E0= -.29603717E+04  d E =-.139808E+00
   1 F= -.29606020E+04 E0= -.29605343E+04  d E =-.135487E+00
   1 F= -.29606180E+04 E0= -.29605510E+04  d E =-.134001E+00
   1 F= -.29606201E+04 E0= -.29605537E+04  d E =-.132992E+00

       N       E                     dE             d eps       ncg     rms          rms(c)
...
DAV:   9    -0.296062221441E+04   -0.36680E-03   -0.79555E-03 12616   0.466E-01    0.648E-01
DAV:  10    -0.296062117841E+04    0.10360E-02   -0.13763E-02 13512   0.674E-01    0.462E-01
DAV:  11    -0.296062059677E+04    0.58164E-03   -0.10301E-02 14464   0.559E-01    0.306E-01
DAV:  12    -0.296062037359E+04    0.22318E-03   -0.31629E-03  9464   0.360E-01    0.225E-01
DAV:  13    -0.296062020507E+04    0.16852E-03   -0.19911E-04  4872   0.164E-01    0.187E-01
DAV:  14    -0.296062014861E+04    0.56460E-04   -0.18055E-04  4824   0.142E-01
   1 F= -.29606201E+04 E0= -.29605537E+04  d E =-.132992E+00

  free  energy   TOTEN  =     -2960.62014861 eV
  energy  without entropy=    -2960.48715692  energy(sigma->0) =    -2960.55365276
```

It started from PET-MAD's structure, slightly shaken. In 4 steps F fell by 0.18 eV, E0 ended at −2960.5536 eV, and the largest force ended at 0.024 eV/Å. The relaxation and the second sampling of k took 345 min of wall time on 16 CPU cores.

Its atoms are Co 1 to 8, Re 9 to 55 and Au 56 to 63. These are the relaxed atoms nearest to the defect, and any others that moved far.

| Atom | From the defect (Å) | Offset x, y, z (Å) | Moved (Å) |
|---|---|---|---|
| Re35 | 2.64 | −2.17 1.28 0.80 | 0.06 |
| Re46 | 2.64 | 2.17 1.28 0.80 | 0.06 |
| Re22 | 2.64 | 2.17 −1.28 0.80 | 0.06 |
| Re10 | 2.64 | −2.17 −1.28 0.80 | 0.06 |
| Re30 | 2.65 | 0.00 −1.32 2.30 | 0.02 |
| Re54 | 2.65 | 0.00 1.32 2.30 | 0.02 |
| Au58 | 2.69 | 0.00 −2.68 −0.12 | 0.05 |
| Au62 | 2.69 | 0.00 2.68 −0.12 | 0.05 |
| Au61 | 2.72 | −2.15 0.00 −1.67 | 0.04 |
| Au63 | 2.73 | 2.15 0.00 −1.67 | 0.04 |
| Re47 | 2.97 | 0.00 1.39 −2.63 | 0.02 |
| Re25 | 2.97 | 0.00 −1.39 −2.63 | 0.02 |
| Re55 | 3.78 | 2.20 0.00 3.07 | 0.02 |
| Re44 | 3.79 | −2.20 0.00 3.08 | 0.03 |

E_defect − E_perfect = −2960.5536 − (−3015.3555) = 54.802 eV.

With the second sampling of k the same atoms gave this.

```
   1 F= -.29606917E+04 E0= -.29606285E+04  d E =-.126401E+00
```

There the difference is −2960.6285 − (−3015.4102) = 54.782 eV, which is the one used, as that mesh is denser. The error bar is √(0.020² + 0.000²), which is rounded to 0.02 eV.

Against the pure elements, E_f = 54.782 + (−52.338) = 2.44 ± 0.02 eV. It becomes 2.44 + (0.07) = 2.51 eV when fixed by the rival phases.

### The Re-on-Co antisite, on site Co1

#### Charge 0

VASP printed this energy after each step of the relaxation, in eV, and then these last iterations.

```
   1 F= -.30539973E+04 E0= -.30539271E+04  d E =-.140354E+00
   1 F= -.30541707E+04 E0= -.30541019E+04  d E =-.305417E+04
   2 F= -.30541859E+04 E0= -.30541174E+04  d E =-.305419E+04
   3 F= -.30541883E+04 E0= -.30541198E+04  d E =-.305419E+04
   4 F= -.30541325E+04 E0= -.30540640E+04  d E =-.305413E+04
   5 F= -.30541873E+04 E0= -.30541189E+04  d E =-.305419E+04
   6 F= -.30541880E+04 E0= -.30541197E+04  d E =-.305419E+04
   7 F= -.30541880E+04 E0= -.30541197E+04  d E =-.305419E+04
   8 F= -.30541871E+04 E0= -.30541189E+04  d E =-.305419E+04
   9 F= -.30541873E+04 E0= -.30541190E+04  d E =-.305419E+04
  10 F= -.30541867E+04 E0= -.30541183E+04  d E =-.305419E+04
  11 F= -.30541869E+04 E0= -.30541185E+04  d E =-.305419E+04
  12 F= -.30541423E+04 E0= -.30540739E+04  d E =-.305414E+04
   1 F= -.30541869E+04 E0= -.30541186E+04  d E =-.136717E+00

       N       E                     dE             d eps       ncg     rms          rms(c)
...
DAV:  10    -0.305418955730E+04    0.27289E-01   -0.21464E-01 15352   0.281E+00    0.721E-01
DAV:  11    -0.305418705918E+04    0.24981E-02   -0.25289E-02 14080   0.123E+00    0.505E-01
DAV:  12    -0.305418736476E+04   -0.30557E-03   -0.75931E-03 13016   0.438E-01    0.402E-01
DAV:  13    -0.305418735036E+04    0.14393E-04   -0.48507E-03 11408   0.378E-01    0.323E-01
DAV:  14    -0.305418683250E+04    0.51787E-03   -0.23929E-03  8976   0.367E-01    0.148E-01
DAV:  15    -0.305418691012E+04   -0.77628E-04   -0.87572E-04  7912   0.221E-01
   1 F= -.30541869E+04 E0= -.30541186E+04  d E =-.136717E+00

  free  energy   TOTEN  =     -3054.18691012 eV
  energy  without entropy=    -3054.05019298  energy(sigma->0) =    -3054.11855155
```

It started from PET-MAD's structure, slightly shaken. In 14 steps F fell by 0.19 eV, E0 ended at −3054.1186 eV, and the largest force ended at 0.059 eV/Å. The relaxation and the second sampling of k took 172 min of wall time on 16 CPU cores.

Its atoms are Co 1 to 7, Re 8 to 56 and Au 57 to 64. These are the relaxed atoms nearest to the defect, and any others that moved far.

| Atom | From the defect (Å) | Offset x, y, z (Å) | Moved (Å) |
|---|---|---|---|
| Re44 (the defect's) | 0.00 | 0.00 0.00 0.00 | 0.02 |
| Re24 | 2.70 | 0.00 −1.42 2.30 | 0.05 |
| Re48 | 2.70 | 0.00 1.42 2.30 | 0.05 |
| Re16 | 2.72 | −2.20 −1.42 0.72 | 0.03 |
| Re39 | 2.72 | −2.20 1.42 0.72 | 0.03 |
| Re28 | 2.72 | 2.20 −1.42 0.72 | 0.03 |
| Re52 | 2.72 | 2.20 1.42 0.72 | 0.03 |
| Re41 | 2.72 | 0.00 −1.37 −2.35 | 0.04 |
| Re18 | 2.72 | 0.00 1.37 −2.35 | 0.04 |
| Re56 | 2.74 | −2.22 0.00 −1.60 | 0.04 |
| Re19 | 2.74 | 2.23 0.00 −1.60 | 0.04 |
| Re51 | 2.78 | 0.00 2.78 −0.03 | 0.05 |
| Re26 | 2.78 | 0.00 −2.78 −0.03 | 0.05 |
| Co4 | 3.84 | −2.19 −2.73 −1.59 | 0.01 |

E_defect − E_perfect = −3054.1186 − (−3015.3555) = −38.763 eV.

With the second sampling of k the same atoms gave this.

```
   1 F= -.30542414E+04 E0= -.30541752E+04  d E =-.132406E+00
```

There the difference is −3054.1752 − (−3015.4102) = −38.765 eV, which is the one used, as that mesh is denser. The error bar is √(0.002² + 0.007²), which is rounded to 0.01 eV.

Against the pure elements, E_f = −38.765 + (−13.016) − (−52.338) = 0.56 ± 0.01 eV. It becomes 0.56 + (0.02) − (0.07) = 0.50 eV when fixed by the rival phases.

### The Re-on-Au antisite, on site Au1

#### Charge 0

VASP printed this energy after each step of the relaxation, in eV, and then these last iterations.

```
   1 F= -.30172720E+04 E0= -.30171962E+04  d E =-.151497E+00
   1 F= -.30174136E+04 E0= -.30173374E+04  d E =-.301741E+04
   2 F= -.30174232E+04 E0= -.30173474E+04  d E =-.301742E+04
   3 F= -.30174074E+04 E0= -.30173323E+04  d E =-.301741E+04
   4 F= -.30174223E+04 E0= -.30173469E+04  d E =-.301742E+04
   5 F= -.30174219E+04 E0= -.30173464E+04  d E =-.301742E+04
   6 F= -.30174238E+04 E0= -.30173483E+04  d E =-.301742E+04
   7 F= -.30174206E+04 E0= -.30173449E+04  d E =-.301742E+04
   8 F= -.30174241E+04 E0= -.30173485E+04  d E =-.301742E+04
   9 F= -.30174241E+04 E0= -.30173485E+04  d E =-.301742E+04
  10 F= -.30174228E+04 E0= -.30173472E+04  d E =-.301742E+04
  11 F= -.30174233E+04 E0= -.30173477E+04  d E =-.301742E+04
  12 F= -.30174228E+04 E0= -.30173472E+04  d E =-.301742E+04
   1 F= -.30174225E+04 E0= -.30173469E+04  d E =-.151265E+00

       N       E                     dE             d eps       ncg     rms          rms(c)
...
DAV:   2    -0.301743826200E+04   -0.97603E-02   -0.14825E-01 14968   0.327E+00    0.165E+00
DAV:   3    -0.301743099888E+04    0.72631E-02   -0.18718E-01 14928   0.282E+00    0.105E+00
DAV:   4    -0.301742224440E+04    0.87545E-02   -0.39506E-02 15400   0.141E+00    0.209E-01
DAV:   5    -0.301742312182E+04   -0.87741E-03   -0.76101E-03 12024   0.508E-01    0.347E-01
DAV:   6    -0.301742253896E+04    0.58286E-03   -0.49646E-03 10520   0.449E-01    0.169E-01
DAV:   7    -0.301742253548E+04    0.34862E-05   -0.28459E-04  4472   0.191E-01
   1 F= -.30174225E+04 E0= -.30173469E+04  d E =-.151265E+00

  free  energy   TOTEN  =     -3017.42253548 eV
  energy  without entropy=    -3017.27127054  energy(sigma->0) =    -3017.34690301
```

It started from PET-MAD's structure, slightly shaken. In 14 steps F fell by 0.15 eV, E0 ended at −3017.3469 eV, and the largest force ended at 0.059 eV/Å. The relaxation and the second sampling of k took 187 min of wall time on 16 CPU cores.

Its atoms are Co 1 to 8, Re 9 to 57 and Au 58 to 64. These are the relaxed atoms nearest to the defect, and any others that moved far.

| Atom | From the defect (Å) | Offset x, y, z (Å) | Moved (Å) |
|---|---|---|---|
| Re57 (the defect's) | 0.00 | 0.00 0.00 0.00 | 0.01 |
| Re50 | 2.71 | 2.15 −0.01 −1.66 | 0.04 |
| Re38 | 2.72 | −2.15 0.00 −1.66 | 0.04 |
| Re47 | 2.72 | 2.15 −1.38 0.92 | 0.04 |
| Re46 | 2.72 | 2.15 1.38 0.93 | 0.03 |
| Re45 | 2.72 | 0.00 −2.72 0.13 | 0.02 |
| Re21 | 2.72 | 0.00 2.72 0.14 | 0.02 |
| Re35 | 2.72 | −2.16 −1.38 0.92 | 0.03 |
| Re34 | 2.73 | −2.16 1.38 0.92 | 0.03 |
| Re49 | 2.80 | 0.00 1.34 −2.46 | 0.01 |
| Re48 | 2.80 | 0.00 −1.35 −2.46 | 0.02 |
| Re55 | 2.82 | 0.00 −1.38 2.46 | 0.02 |
| Re54 | 2.83 | 0.00 1.38 2.46 | 0.01 |
| Au61 | 3.82 | 2.19 2.73 −1.54 | 0.01 |

E_defect − E_perfect = −3017.3469 − (−3015.3555) = −1.991 eV.

With the second sampling of k the same atoms gave this.

```
   1 F= -.30175252E+04 E0= -.30174559E+04  d E =-.138653E+00
```

There the difference is −3017.4559 − (−3015.4102) = −2.046 eV, which is the one used, as that mesh is denser. The error bar is √(0.054² + 0.003²), which is rounded to 0.06 eV.

Against the pure elements, E_f = −2.046 − (−52.338) + (−50.386) = −0.09 ± 0.06 eV. It becomes −0.09 − (0.07) + (0.07) = −0.09 eV when fixed by the rival phases.

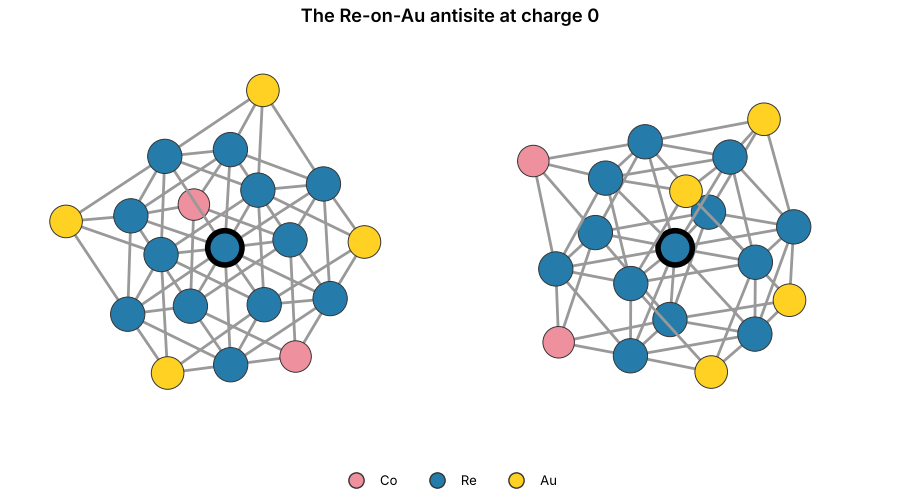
The relaxed atoms within 3.9 Å of the Re-on-Au antisite at charge 0, in two views. The defect's own atom has a thick black ring. No atom here has moved over 0.1 Å.

### The Au vacancy, on site Au1

#### Charge 0

VASP printed this energy after each step of the relaxation, in eV, and then these last iterations.

```
   1 F= -.29622457E+04 E0= -.29621828E+04  d E =-.125674E+00
   1 F= -.29623633E+04 E0= -.29623008E+04  d E =-.296236E+04
   2 F= -.29623724E+04 E0= -.29623103E+04  d E =-.296237E+04
   3 F= -.29622995E+04 E0= -.29622384E+04  d E =-.296230E+04
   4 F= -.29623703E+04 E0= -.29623086E+04  d E =-.296237E+04
   5 F= -.29623721E+04 E0= -.29623103E+04  d E =-.296237E+04
   6 F= -.29623716E+04 E0= -.29623097E+04  d E =-.296237E+04
   7 F= -.29623679E+04 E0= -.29623059E+04  d E =-.296237E+04
   8 F= -.29623711E+04 E0= -.29623091E+04  d E =-.296237E+04
   9 F= -.29623727E+04 E0= -.29623108E+04  d E =-.296237E+04
  10 F= -.29623692E+04 E0= -.29623073E+04  d E =-.296237E+04
  11 F= -.29623720E+04 E0= -.29623101E+04  d E =-.296237E+04
  12 F= -.29623706E+04 E0= -.29623087E+04  d E =-.296237E+04
   1 F= -.29623726E+04 E0= -.29623107E+04  d E =-.123866E+00

       N       E                     dE             d eps       ncg     rms          rms(c)
...
DAV:   5    -0.296237360780E+04   -0.20546E-02   -0.19667E-02 14864   0.800E-01    0.512E-01
DAV:   6    -0.296237256730E+04    0.10405E-02   -0.14757E-02 14592   0.720E-01    0.262E-01
DAV:   7    -0.296237260205E+04   -0.34746E-04   -0.22986E-03  8888   0.364E-01    0.252E-01
DAV:   8    -0.296237278802E+04   -0.18597E-03   -0.33398E-03  9240   0.375E-01    0.226E-01
DAV:   9    -0.296237254157E+04    0.24644E-03   -0.19265E-03  8976   0.323E-01    0.114E-01
DAV:  10    -0.296237258794E+04   -0.46371E-04   -0.72766E-04  6632   0.217E-01
   1 F= -.29623726E+04 E0= -.29623107E+04  d E =-.123866E+00

  free  energy   TOTEN  =     -2962.37258794 eV
  energy  without entropy=    -2962.24872197  energy(sigma->0) =    -2962.31065496
```

It started from PET-MAD's structure, slightly shaken. In 14 steps F fell by 0.13 eV, E0 ended at −2962.3106 eV, and the largest force ended at 0.033 eV/Å. The relaxation and the second sampling of k took 188 min of wall time on 16 CPU cores.

Its atoms are Co 1 to 8, Re 9 to 56 and Au 57 to 63. These are the relaxed atoms nearest to the defect, and any others that moved far.

| Atom | From the defect (Å) | Offset x, y, z (Å) | Moved (Å) |
|---|---|---|---|
| Re45 | 2.67 | 0.00 −2.66 0.13 | 0.07 |
| Re50 | 2.67 | 2.12 0.00 −1.61 | 0.10 |
| Re21 | 2.67 | 0.00 2.66 0.13 | 0.07 |
| Re38 | 2.67 | −2.13 0.00 −1.61 | 0.10 |
| Re47 | 2.68 | 2.14 −1.34 0.90 | 0.07 |
| Re35 | 2.68 | −2.14 −1.35 0.90 | 0.07 |
| Re34 | 2.68 | −2.14 1.35 0.90 | 0.07 |
| Re46 | 2.68 | 2.14 1.35 0.90 | 0.07 |
| Re49 | 2.77 | 0.00 1.32 −2.43 | 0.04 |
| Re48 | 2.77 | 0.00 −1.32 −2.43 | 0.04 |
| Re55 | 2.79 | 0.00 −1.37 2.43 | 0.04 |
| Re54 | 2.79 | 0.00 1.37 2.43 | 0.03 |
| Au58 | 3.83 | −2.19 2.73 −1.54 | 0.00 |
| Au60 | 3.83 | 2.19 2.73 −1.54 | 0.01 |

E_defect − E_perfect = −2962.3106 − (−3015.3555) = 53.045 eV.

With the second sampling of k the same atoms gave this.

```
   1 F= -.29624432E+04 E0= -.29623867E+04  d E =-.112902E+00
```

There the difference is −2962.3867 − (−3015.4102) = 53.023 eV, which is the one used, as that mesh is denser. The error bar is √(0.021² + 0.001²), which is rounded to 0.02 eV.

Against the pure elements, E_f = 53.023 + (−50.386) = 2.64 ± 0.02 eV. It becomes 2.64 + (0.07) = 2.71 eV when fixed by the rival phases.

### The Au-on-Co antisite, on site Co1

#### Charge 0

VASP printed this energy after each step of the relaxation, in eV, and then these last iterations.

```
   1 F= -.30516796E+04 E0= -.30516117E+04  d E =-.135776E+00
   1 F= -.30518351E+04 E0= -.30517694E+04  d E =-.305184E+04
   2 F= -.30518470E+04 E0= -.30517817E+04  d E =-.305185E+04
   3 F= -.30518485E+04 E0= -.30517834E+04  d E =-.305185E+04
   1 F= -.30518484E+04 E0= -.30517832E+04  d E =-.130297E+00

       N       E                     dE             d eps       ncg     rms          rms(c)
...
DAV:   8    -0.305185271529E+04    0.28980E-03   -0.43084E-03  8952   0.257E-01    0.739E-01
DAV:   9    -0.305184924600E+04    0.34693E-02   -0.11068E-02 13976   0.543E-01    0.429E-01
DAV:  10    -0.305184842893E+04    0.81707E-03   -0.44832E-03 10576   0.382E-01    0.265E-01
DAV:  11    -0.305184829042E+04    0.13851E-03   -0.20563E-03  8456   0.223E-01    0.197E-01
DAV:  12    -0.305184841757E+04   -0.12715E-03   -0.13203E-03  8256   0.210E-01    0.168E-01
DAV:  13    -0.305184837660E+04    0.40966E-04   -0.44846E-04  5824   0.172E-01
   1 F= -.30518484E+04 E0= -.30517832E+04  d E =-.130297E+00

  free  energy   TOTEN  =     -3051.84837660 eV
  energy  without entropy=    -3051.71807925  energy(sigma->0) =    -3051.78322793
```

It started from PET-MAD's structure, slightly shaken. In 5 steps F fell by 0.17 eV, E0 ended at −3051.7832 eV, and the largest force ended at 0.031 eV/Å. The relaxation and the second sampling of k took 116 min of wall time on 16 CPU cores.

Its atoms are Co 1 to 7, Re 8 to 55 and Au 56 to 64. These are the relaxed atoms nearest to the defect, and any others that moved far.

| Atom | From the defect (Å) | Offset x, y, z (Å) | Moved (Å) |
|---|---|---|---|
| Au62 (the defect's) | 0.00 | 0.00 0.00 0.00 | 0.01 |
| Re47 | 2.71 | 0.00 1.43 2.31 | 0.06 |
| Re24 | 2.71 | 0.00 −1.43 2.31 | 0.06 |
| Re41 | 2.72 | 0.00 −1.36 −2.36 | 0.05 |
| Re18 | 2.72 | 0.00 1.36 −2.36 | 0.05 |
| Re19 | 2.75 | 2.24 0.00 −1.60 | 0.06 |
| Re55 | 2.75 | −2.24 0.00 −1.60 | 0.06 |
| Re16 | 2.75 | −2.23 −1.42 0.75 | 0.06 |
| Re39 | 2.75 | −2.23 1.42 0.75 | 0.06 |
| Re28 | 2.75 | 2.24 −1.42 0.75 | 0.06 |
| Re51 | 2.75 | 2.24 1.42 0.75 | 0.06 |
| Re26 | 2.78 | 0.00 −2.78 −0.01 | 0.05 |
| Re50 | 2.78 | 0.00 2.78 −0.01 | 0.05 |
| Co4 | 3.83 | −2.18 −2.73 −1.58 | 0.00 |

E_defect − E_perfect = −3051.7832 − (−3015.3555) = −36.428 eV.

With the second sampling of k the same atoms gave this.

```
   1 F= -.30518562E+04 E0= -.30517914E+04  d E =-.129607E+00
```

There the difference is −3051.7914 − (−3015.4102) = −36.381 eV, which is the one used, as that mesh is denser. The error bar is √(0.047² + 0.000²), which is rounded to 0.05 eV.

Against the pure elements, E_f = −36.381 + (−13.016) − (−50.386) = 0.99 ± 0.05 eV. It becomes 0.99 + (0.02) − (0.07) = 0.93 eV when fixed by the rival phases.

### The Au-on-Re antisite, on site Re1

#### Charge 0

VASP printed this energy after each step of the relaxation, in eV, and then these last iterations.

```
   1 F= -.30114652E+04 E0= -.30113835E+04  d E =-.163309E+00
   1 F= -.30116003E+04 E0= -.30115213E+04  d E =-.301160E+04
   2 F= -.30116089E+04 E0= -.30115306E+04  d E =-.301161E+04
   3 F= -.30116096E+04 E0= -.30115315E+04  d E =-.301161E+04
   1 F= -.30116094E+04 E0= -.30115316E+04  d E =-.155579E+00

       N       E                     dE             d eps       ncg     rms          rms(c)
...
DAV:   4    -0.301161007495E+04   -0.31164E-03   -0.47611E-02 15600   0.142E+00    0.490E-01
DAV:   5    -0.301160970391E+04    0.37104E-03   -0.16377E-02 14728   0.753E-01    0.358E-01
DAV:   6    -0.301160942121E+04    0.28270E-03   -0.57459E-03 10760   0.450E-01    0.229E-01
DAV:   7    -0.301160995617E+04   -0.53495E-03   -0.54784E-03 12416   0.433E-01    0.312E-01
DAV:   8    -0.301160940717E+04    0.54900E-03   -0.35334E-03  9640   0.399E-01    0.123E-01
DAV:   9    -0.301160943479E+04   -0.27619E-04   -0.34497E-04  5064   0.212E-01
   1 F= -.30116094E+04 E0= -.30115316E+04  d E =-.155579E+00

  free  energy   TOTEN  =     -3011.60943479 eV
  energy  without entropy=    -3011.45385571  energy(sigma->0) =    -3011.53164525
```

It started from PET-MAD's structure, slightly shaken. In 5 steps F fell by 0.14 eV, E0 ended at −3011.5316 eV, and the largest force ended at 0.045 eV/Å. The relaxation and the second sampling of k took 350 min of wall time on 16 CPU cores.

Its atoms are Co 1 to 8, Re 9 to 55 and Au 56 to 64. These are the relaxed atoms nearest to the defect, and any others that moved far.

| Atom | From the defect (Å) | Offset x, y, z (Å) | Moved (Å) |
|---|---|---|---|
| Au62 (the defect's) | 0.00 | 0.00 0.00 0.00 | 0.10 |
| Au64 | 2.74 | 2.22 0.00 −1.61 | 0.04 |
| Au61 | 2.74 | −2.23 0.00 −1.60 | 0.04 |
| Re35 | 2.75 | −2.22 1.35 0.92 | 0.05 |
| Re46 | 2.75 | 2.22 1.35 0.92 | 0.05 |
| Re10 | 2.75 | −2.22 −1.35 0.92 | 0.05 |
| Au63 | 2.75 | 0.00 2.75 −0.02 | 0.03 |
| Au58 | 2.75 | 0.00 −2.75 −0.02 | 0.03 |
| Re22 | 2.76 | 2.22 −1.35 0.92 | 0.05 |
| Re54 | 2.80 | 0.00 1.36 2.45 | 0.04 |
| Re30 | 2.81 | 0.00 −1.36 2.45 | 0.04 |
| Re25 | 2.90 | 0.00 −1.39 −2.54 | 0.03 |
| Re47 | 2.90 | 0.00 1.39 −2.54 | 0.03 |
| Re55 | 3.85 | 2.18 0.00 3.17 | 0.01 |

E_defect − E_perfect = −3011.5316 − (−3015.3555) = 3.824 eV.

With the second sampling of k the same atoms gave this.

```
   1 F= -.30116557E+04 E0= -.30115845E+04  d E =-.142442E+00
```

There the difference is −3011.5845 − (−3015.4102) = 3.826 eV, which is the one used, as that mesh is denser. The error bar is √(0.002² + 0.001²), which is rounded to 0.01 eV.

Against the pure elements, E_f = 3.826 + (−52.338) − (−50.386) = 1.87 ± 0.01 eV. It becomes 1.87 + (0.07) − (0.07) = 1.87 eV when fixed by the rival phases.

## All the formation energies

| Defect | fixed by the rival phases (eV) | Error bar (eV) |
|---|---|---|
| Co vacancy | 3.26 | 0.01 |
| Co-on-Re antisite | 0.96 | 0.02 |
| Co-on-Au antisite | −0.52 | 0.04 |
| Re vacancy | 2.51 | 0.02 |
| Re-on-Co antisite | 0.50 | 0.01 |
| Re-on-Au antisite | −0.09 | 0.06 |
| Au vacancy | 2.71 | 0.02 |
| Au-on-Co antisite | 0.93 | 0.05 |
| Au-on-Re antisite | 1.87 | 0.01 |

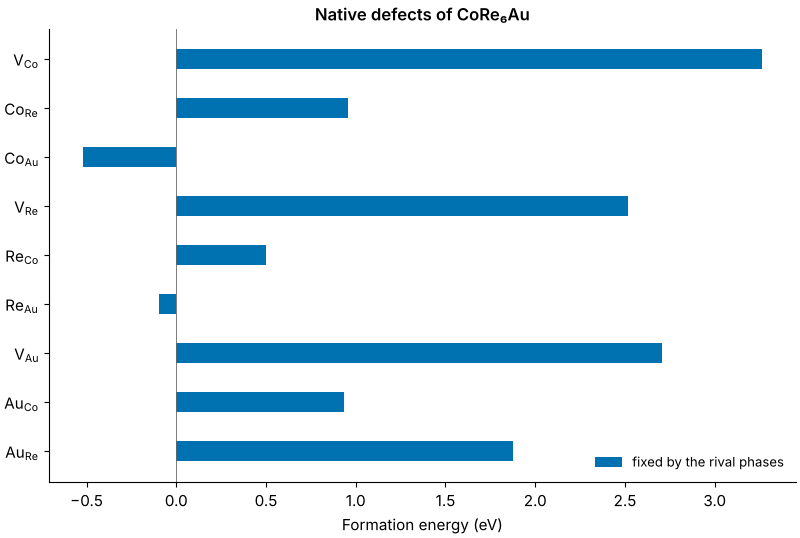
Each defect's formation energy at the chemical potentials that the neighbouring phases fix. V is a vacancy. A pair of elements is an atom of the first on a site of the second.

## Disorder that keeps the composition

A set of defects that keeps the composition has an energy that depends on no chemical potential. Its members are far apart. In its error bar their changes with k add with their signs.

| Set | Defects | Their E_f against the pure elements (eV) | Sum (eV) | For each defect (eV) |
|---|---|---|---|---|
| Co–Au exchange | Co-on-Au antisite, Au-on-Co antisite | (−0.58) + (0.99) | 0.41 ± 0.01 | 0.21 |
| Co–Re exchange | Co-on-Re antisite, Re-on-Co antisite | (0.90) + (0.56) | 1.46 ± 0.02 | 0.73 |
| Re–Au exchange | Re-on-Au antisite, Au-on-Re antisite | (−0.09) + (1.87) | 1.78 ± 0.06 | 0.89 |
| Schottky set | Au vacancy, Co vacancy, 6 × Re vacancy | (2.64) + (3.25) + 6 × (2.44), with 8 atoms returned to the crystal at 0.064 each | 21.06 ± 0.14 | 2.63 |

## Limits

The supercell has 64 atoms, and no larger one was tried. Each kind was calculated on one site, from one start. Clusters and impurities are left out, so the cheapest defect is only that among defects of single atoms. The error bars cover the k-points, and the unfinished relaxation, and leave out the cell's size, the functional and any lower minimum that no start found. Only one of the polymorph's orderings was used, and it stands for orderings with 29% of the weight at 300 K.
